# Photoelasticity: LiErAlPbBr9, polymorph F1

The nominal charges in LiErAlPbBr9 are Li +1, Er +3, Al +3, Pb +2 and Br -1.

The state of this polymorph that was run is F1-1.

The modes are from r²SCAN+rVV10, and the response to a field from r²SCAN, in our DFT code. The log of the vibrations tells of the 4f electrons.

A strain changes the refractive indices. The photoelastic tensor p is the slope of the inverse of ε∞ against the strain.

The relaxed cell was strained in each of the six ways, in both senses, with the atoms held at their fractional places. The stress in GPa, positive in tension, and the forces in eV/Å are from r²SCAN+rVV10 on a mesh of 4×4×2 k-points. ε∞ is from r²SCAN on a mesh of 3×3×2. Shears are engineering strains, and tensors are listed as xx, yy, zz, yz, xz and xy. Our DFT code returned:

```
strain xx +1%
stress 0.6325 0.2743 0.2511 0.0065 -0.0474 -0.0947
ε∞ 3.564978 3.234199 3.452911 -0.110291 -0.019801 0.026425
Li1 0.00025 0.00073 -0.00167
Li2 0.00171 0.00061 -0.00045
Al1 -0.04199 0.06081 -0.01356
Al2 0.03426 -0.04884 0.00859
Br1 0.01291 0.03370 -0.00052
Br2 0.07560 0.02291 -0.06461
Br3 -0.12758 0.09360 -0.00252
Br4 -0.02911 -0.02439 -0.02079
Br5 -0.02100 -0.02271 -0.06095
Br6 0.04264 -0.05422 -0.01812
Br7 -0.02826 -0.04031 0.00104
Br8 -0.04290 0.04043 0.04548
Br9 -0.06181 0.06457 0.02205
Br10 -0.01647 -0.01564 -0.03099
Br11 0.06524 -0.04484 -0.04364
Br12 0.02312 -0.04898 -0.00787
Br13 0.14116 -0.09728 -0.00059
Br14 0.03524 0.02708 0.01193
Br15 0.02995 0.01824 0.03141
Br16 0.01123 0.02062 0.06695
Br17 -0.01452 0.04139 0.01247
Br18 -0.08212 -0.02201 0.06609
Er1 0.00086 -0.00950 0.01417
Er2 -0.00416 0.01916 -0.03541
Pb1 0.01018 0.00185 0.03499
Pb2 -0.01442 -0.01700 -0.01343

strain xx -1%
stress -0.6687 -0.2896 -0.2661 -0.0088 0.0560 0.1099
ε∞ 3.597130 3.269075 3.489121 -0.113372 -0.025206 0.019132
Li1 0.00134 0.00051 -0.00070
Li2 -0.00167 0.00064 0.00207
Al1 0.04494 -0.06944 0.01915
Al2 -0.03715 0.05524 -0.01137
Br1 -0.01125 -0.03649 -0.00076
Br2 -0.07590 -0.02357 0.06815
Br3 0.13288 -0.09814 0.00256
Br4 0.02981 0.02226 0.02276
Br5 0.01826 0.02548 0.06073
Br6 -0.04718 0.05667 0.02041
Br7 0.02762 0.04066 0.00187
Br8 0.04687 -0.04520 -0.04512
Br9 0.06605 -0.07004 -0.02377
Br10 0.01577 0.01761 0.03116
Br11 -0.06950 0.05067 0.04715
Br12 -0.02953 0.04660 0.00994
Br13 -0.14511 0.10318 -0.00017
Br14 -0.03531 -0.02608 -0.01072
Br15 -0.03009 -0.02094 -0.03051
Br16 -0.00925 -0.02324 -0.06736
Br17 0.01867 -0.03838 -0.01543
Br18 0.08286 0.02432 -0.06996
Er1 -0.00063 0.01184 -0.02014
Er2 0.00384 -0.02136 0.03568
Pb1 -0.01329 -0.00380 -0.03629
Pb2 0.01693 0.02099 0.01071

strain yy +1%
stress 0.2743 0.6685 0.1630 -0.0483 -0.0420 0.0719
ε∞ 3.560947 3.234930 3.449553 -0.111326 -0.021057 0.019896
Li1 -0.00134 -0.01296 0.00212
Li2 0.00238 0.01389 -0.00494
Al1 -0.08508 -0.06464 -0.00949
Al2 0.08862 0.07387 0.01692
Br1 0.03122 0.08458 -0.01971
Br2 0.01382 0.02635 -0.00737
Br3 -0.05063 0.11806 -0.00985
Br4 -0.03328 -0.07277 0.00165
Br5 -0.00035 -0.02192 -0.01568
Br6 0.00059 -0.11347 0.00912
Br7 -0.04244 -0.11785 0.02195
Br8 -0.02856 0.03749 0.02215
Br9 -0.00174 0.12154 -0.00866
Br10 -0.00488 -0.03714 -0.01359
Br11 0.02441 -0.02540 -0.01941
Br12 -0.02997 -0.19916 -0.01448
Br13 0.06257 -0.10940 0.00737
Br14 0.04324 0.10729 -0.01143
Br15 0.00801 0.03501 0.01209
Br16 -0.00202 0.01192 0.01354
Br17 0.02749 0.18796 0.01686
Br18 -0.01475 -0.02636 0.00644
Er1 0.00722 0.02543 -0.01208
Er2 0.00760 -0.02598 0.01816
Pb1 -0.01443 -0.04633 0.03429
Pb2 -0.00769 0.02998 -0.03593

strain yy -1%
stress -0.2897 -0.7196 -0.1700 0.0558 0.0476 -0.0887
ε∞ 3.600921 3.268526 3.492350 -0.112309 -0.024012 0.025817
Li1 0.00340 0.01528 -0.00492
Li2 -0.00297 -0.01384 0.00716
Al1 0.09051 0.07802 0.01389
Al2 -0.09475 -0.08898 -0.01922
Br1 -0.03332 -0.09181 0.02188
Br2 -0.01168 -0.02627 0.00648
Br3 0.04939 -0.12018 0.01067
Br4 0.03602 0.07606 -0.00335
Br5 -0.00131 0.02283 0.01314
Br6 0.00278 0.11907 -0.01206
Br7 0.04687 0.12530 -0.02242
Br8 0.02868 -0.03947 -0.01942
Br9 -0.00286 -0.12970 0.01217
Br10 0.00528 0.04138 0.01207
Br11 -0.02326 0.02718 0.02052
Br12 0.03363 0.21285 0.01695
Br13 -0.06042 0.11175 -0.00888
Br14 -0.04639 -0.11490 0.01730
Br15 -0.00911 -0.03967 -0.00979
Br16 0.00290 -0.01170 -0.01156
Br17 -0.03218 -0.20130 -0.01973
Br18 0.01284 0.02816 -0.00569
Er1 -0.00847 -0.02505 0.00766
Er2 -0.00809 0.02688 -0.02090
Pb1 0.01598 0.04855 -0.03706
Pb2 0.00651 -0.03043 0.03512

strain zz +1%
stress 0.2514 0.1632 0.7144 0.0123 0.0847 0.0294
ε∞ 3.562958 3.234435 3.456398 -0.113204 -0.025777 0.022313
Li1 0.00315 -0.00048 0.02347
Li2 -0.00196 0.00103 -0.01849
Al1 0.12248 0.01394 0.03096
Al2 -0.12803 -0.02855 -0.03976
Br1 0.00934 0.03195 0.00392
Br2 0.07046 0.04151 -0.11262
Br3 -0.00908 0.00686 -0.00520
Br4 -0.04904 -0.04412 -0.08548
Br5 -0.05160 -0.02244 -0.16375
Br6 0.01394 -0.02823 -0.00376
Br7 -0.01036 -0.02967 -0.01577
Br8 0.01180 0.02641 0.10272
Br9 -0.01088 0.02230 0.00402
Br10 -0.03447 -0.01556 -0.09852
Br11 -0.01019 -0.01874 -0.11752
Br12 -0.00115 -0.01855 -0.00298
Br13 0.01052 -0.00490 0.00477
Br14 0.03864 0.03563 0.05746
Br15 0.04291 0.01152 0.13058
Br16 0.05663 0.02462 0.18243
Br17 0.00044 0.02444 0.00513
Br18 -0.07565 -0.03712 0.10218
Er1 -0.00742 0.00662 -0.04052
Er2 -0.00429 -0.00570 0.03951
Pb1 0.01126 -0.01506 0.10867
Pb2 0.00253 0.02229 -0.09142

strain zz -1%
stress -0.2660 -0.1699 -0.7710 -0.0171 -0.1029 -0.0339
ε∞ 3.598803 3.268804 3.485771 -0.110370 -0.019164 0.023333
Li1 -0.00300 0.00168 -0.02808
Li2 0.00289 0.00023 0.02126
Al1 -0.13552 -0.01763 -0.03345
Al2 0.14123 0.03105 0.04487
Br1 -0.00944 -0.03497 -0.00643
Br2 -0.07289 -0.04442 0.11634
Br3 0.00721 -0.00444 0.00535
Br4 0.05473 0.04469 0.09652
Br5 0.05617 0.02384 0.17186
Br6 -0.01363 0.02782 0.00428
Br7 0.01094 0.02987 0.02156
Br8 -0.01734 -0.02886 -0.10845
Br9 0.00966 -0.02390 -0.00322
Br10 0.03912 0.01848 0.10626
Br11 0.01715 0.02090 0.12826
Br12 -0.00106 0.01504 0.00329
Br13 -0.00701 0.00334 -0.00584
Br14 -0.04143 -0.03614 -0.06376
Br15 -0.04923 -0.01427 -0.14032
Br16 -0.06267 -0.02624 -0.19166
Br17 0.00025 -0.02085 -0.00675
Br18 0.07850 0.04155 -0.10527
Er1 0.00925 -0.00524 0.03729
Er2 0.00235 0.00415 -0.04292
Pb1 -0.01600 0.01429 -0.11606
Pb2 -0.00021 -0.01997 0.09509

strain yz +2%
stress 0.0112 -0.1087 0.0197 0.3144 0.0614 -0.0973
ε∞ 3.580741 3.249721 3.462170 -0.111286 -0.021664 0.025235
Li1 0.00117 0.01494 -0.00924
Li2 -0.00253 -0.01385 0.00429
Al1 -0.02044 -0.02370 0.04717
Al2 0.01969 0.03458 -0.06686
Br1 -0.01569 -0.04075 0.05810
Br2 -0.03623 -0.01675 0.07068
Br3 -0.00325 -0.02405 0.02186
Br4 -0.00708 0.01079 -0.06499
Br5 -0.00389 -0.03578 -0.04673
Br6 0.04058 0.02775 -0.05500
Br7 0.01890 0.04519 -0.05621
Br8 -0.01080 0.04046 0.05634
Br9 -0.04447 -0.02523 0.05010
Br10 -0.01635 -0.00880 -0.03056
Br11 0.02072 -0.04308 -0.03433
Br12 0.00400 -0.03254 -0.04202
Br13 0.00335 0.01852 -0.02028
Br14 -0.01071 -0.05194 0.05369
Br15 0.01396 0.02069 0.02526
Br16 0.00498 0.03166 0.05128
Br17 -0.00736 0.03125 0.04853
Br18 0.03371 0.01474 -0.06303
Er1 -0.00436 -0.02707 0.01115
Er2 0.00061 0.03709 -0.01942
Pb1 0.02412 0.05932 -0.01983
Pb2 -0.00262 -0.04344 0.03008

strain yz -2%
stress -0.0194 0.0992 -0.0388 -0.3108 -0.0603 0.0903
ε∞ 3.581358 3.253518 3.480247 -0.112307 -0.023211 0.020283
Li1 -0.00012 -0.01290 0.00595
Li2 0.00250 0.01423 -0.00208
Al1 0.01587 0.02232 -0.04244
Al2 -0.01502 -0.03462 0.06437
Br1 0.01333 0.03428 -0.05977
Br2 0.03562 0.01530 -0.07068
Br3 -0.00104 0.02627 -0.02169
Br4 0.01076 -0.00852 0.06766
Br5 0.00240 0.03791 0.04222
Br6 -0.03823 -0.02564 0.05372
Br7 -0.01662 -0.04310 0.05957
Br8 0.01032 -0.04092 -0.05408
Br9 0.04196 0.02103 -0.04906
Br10 0.01828 0.00986 0.03139
Br11 -0.01932 0.04348 0.03723
Br12 -0.00498 0.02791 0.04215
Br13 0.00212 -0.01963 0.01920
Br14 0.00773 0.04817 -0.05234
Br15 -0.01508 -0.02173 -0.02475
Br16 -0.00414 -0.03315 -0.04761
Br17 0.00642 -0.02613 -0.04966
Br18 -0.03271 -0.01112 0.06369
Er1 0.00421 0.02795 -0.01558
Er2 -0.00220 -0.03657 0.01591
Pb1 -0.02071 -0.05562 0.01733
Pb2 -0.00134 0.04093 -0.03065

strain xz +2%
stress -0.1197 -0.0941 0.1653 0.0588 0.4972 0.0143
ε∞ 3.586961 3.255922 3.460371 -0.111259 -0.020019 0.021623
Li1 -0.00367 0.00757 0.01155
Li2 -0.00079 -0.00716 -0.01473
Al1 -0.05809 -0.03181 0.24350
Al2 0.04208 0.02766 -0.24276
Br1 0.00886 -0.01918 0.01065
Br2 -0.15090 -0.03760 0.15761
Br3 -0.01519 -0.00012 -0.02871
Br4 -0.04915 -0.02000 -0.09198
Br5 -0.10911 -0.00248 -0.11025
Br6 -0.03240 0.04194 0.02793
Br7 -0.00178 0.02024 -0.01391
Br8 0.08568 -0.01490 0.03053
Br9 0.04439 -0.05300 -0.02652
Br10 -0.05608 -0.01224 -0.06943
Br11 -0.08601 0.01665 -0.03296
Br12 -0.03289 0.00096 -0.00339
Br13 0.00759 0.00141 0.02969
Br14 0.02982 -0.00848 0.07216
Br15 0.05475 0.01224 0.09323
Br16 0.11932 0.00458 0.11444
Br17 0.03829 -0.00277 -0.00144
Br18 0.15942 0.04009 -0.16246
Er1 0.03417 -0.00452 -0.04087
Er2 -0.06739 0.01953 0.03747
Pb1 0.04518 0.02041 0.04483
Pb2 -0.00616 0.00098 -0.03419

strain xz -2%
stress 0.0868 0.0848 -0.2094 -0.0630 -0.5045 -0.0140
ε∞ 3.575186 3.247452 3.481718 -0.112436 -0.024917 0.023891
Li1 0.00359 -0.00635 -0.01586
Li2 0.00193 0.00835 0.01801
Al1 0.03334 0.02428 -0.23838
Al2 -0.01759 -0.02116 0.24175
Br1 -0.00922 0.01419 -0.01290
Br2 0.13873 0.03183 -0.14341
Br3 0.01359 0.00300 0.02896
Br4 0.05342 0.02103 0.10114
Br5 0.11422 0.00568 0.12321
Br6 0.03146 -0.04047 -0.02753
Br7 0.00277 -0.01887 0.01961
Br8 -0.08952 0.01181 -0.03533
Br9 -0.04114 0.04797 0.02582
Br10 0.06072 0.01607 0.07762
Br11 0.08974 -0.01270 0.04253
Br12 0.02905 -0.00341 0.00478
Br13 -0.00437 -0.00302 -0.03093
Br14 -0.03309 0.00683 -0.07704
Br15 -0.06039 -0.01604 -0.10305
Br16 -0.12527 -0.00845 -0.12938
Br17 -0.03685 0.00558 -0.00135
Br18 -0.14622 -0.03279 0.14760
Er1 -0.03180 0.00632 0.03710
Er2 0.06477 -0.02091 -0.03733
Pb1 -0.04795 -0.02216 -0.05576
Pb2 0.00606 0.00339 0.04014

strain xy +2%
stress -0.2241 0.1396 0.0570 -0.0933 0.0201 0.5334
ε∞ 3.589883 3.244061 3.472013 -0.108835 -0.022321 0.023940
Li1 0.00157 -0.01217 0.00287
Li2 -0.00414 0.01726 -0.00817
Al1 0.14661 -0.17577 -0.03051
Al2 -0.11444 0.17281 0.03063
Br1 0.05513 0.05492 -0.01742
Br2 0.03965 0.03396 -0.04089
Br3 0.19622 -0.12363 0.00297
Br4 -0.03677 -0.06461 -0.01077
Br5 -0.03853 0.00118 -0.00225
Br6 -0.10770 0.00186 0.04080
Br7 -0.07202 -0.09018 0.02128
Br8 0.08357 -0.06207 -0.01348
Br9 0.12592 0.00340 -0.04781
Br10 -0.02644 0.00017 -0.01355
Br11 -0.09599 0.05739 0.02028
Br12 -0.10421 -0.07565 0.00229
Br13 -0.21329 0.13809 0.00006
Br14 0.04779 0.08773 -0.00874
Br15 0.03465 0.00973 0.01633
Br16 0.03624 -0.00107 0.00053
Br17 0.08692 0.07773 -0.00553
Br18 -0.03972 -0.03462 0.04215
Er1 -0.02177 0.03872 -0.02462
Er2 0.04726 -0.03623 0.03959
Pb1 0.00916 -0.05252 0.02173
Pb2 -0.03568 0.03357 -0.01774

strain xy -2%
stress 0.1853 -0.1808 -0.0694 0.0944 -0.0084 -0.5283
ε∞ 3.571374 3.258843 3.470132 -0.114877 -0.022593 0.021698
Li1 0.00105 0.01497 -0.00583
Li2 0.00300 -0.01754 0.01040
Al1 -0.13037 0.16518 0.03518
Al2 0.09824 -0.16532 -0.03333
Br1 -0.05689 -0.06528 0.01903
Br2 -0.03946 -0.03493 0.04183
Br3 -0.18348 0.11058 -0.00128
Br4 0.03877 0.06726 0.01023
Br5 0.03563 0.00191 0.00181
Br6 0.10556 0.00702 -0.03984
Br7 0.07691 0.10016 -0.02093
Br8 -0.07751 0.05515 0.01262
Br9 -0.12473 -0.01625 0.04730
Br10 0.02724 0.00558 0.01321
Br11 0.08940 -0.05078 -0.01565
Br12 0.10160 0.07990 -0.00001
Br13 0.20070 -0.12378 -0.00222
Br14 -0.04997 -0.09412 0.01278
Br15 -0.03696 -0.01532 -0.01534
Br16 -0.03324 -0.00074 -0.00060
Br17 -0.08643 -0.08010 0.00257
Br18 0.03990 0.03704 -0.04286
Er1 0.01988 -0.03802 0.02011
Er2 -0.04712 0.03495 -0.04026
Pb1 -0.00815 0.05256 -0.02580
Pb2 0.03642 -0.03010 0.01689
```

For the strain xx, ε∞ xx has the slope (3.564978 − 3.597130)/0.02 = -1.6076. The slope of the inverse is −ε∞⁻¹ (slope) ε∞⁻¹. Here and for the indices, ε∞ is the unstrained one of the permittivity's run, from a mesh of 3×3×2, whose xx, yy, zz, yz, xz and xy are 3.5859, 3.2526, 3.4708, -0.1115, -0.0221, 0.0226. With the light's pairs xx, yy, zz, yz, xz and xy as rows and the strains as columns, and averaged over the symmetry, p with the atoms held is:

```
 0.125   0.155   0.140   0.001  -0.023  -0.036
 0.165   0.159   0.164   0.009  -0.020   0.034
 0.150   0.178   0.124   0.037   0.044  -0.005
-0.003   0.007   0.022  -0.001  -0.002  -0.012
-0.021  -0.009   0.028  -0.003  -0.010  -0.001
-0.034   0.023   0.003  -0.011   0.005  -0.005
```

The strain's forces shift the atoms by the inverse of the force constants times those forces, and the Raman tensors turn the shifts into a further change of ε∞, 4π/V times their product. That adds:

```
 0.087   0.075   0.086   0.003   0.010   0.015
 0.142   0.207   0.150   0.005   0.017  -0.011
 0.092   0.086   0.152  -0.012  -0.028   0.001
 0.025   0.031   0.027   0.025  -0.005   0.005
 0.008   0.006   0.009  -0.005   0.012   0.006
 0.007  -0.004  -0.011   0.014  -0.006   0.010
```

So the whole tensor is:

```
 0.212   0.230   0.226   0.004  -0.013  -0.021
 0.307   0.366   0.313   0.014  -0.003   0.023
 0.242   0.264   0.275   0.025   0.016  -0.004
 0.022   0.038   0.049   0.024  -0.007  -0.007
-0.013  -0.003   0.037  -0.008   0.002   0.005
-0.027   0.019  -0.008   0.003  -0.001   0.005
```

The strain yy was repeated from a mesh of 4×4×2, which returned these values of ε∞ for its two senses:

```
3.567403 3.237853 3.450438 -0.111268 -0.021252 0.019827
3.607554 3.271965 3.493268 -0.112263 -0.024240 0.025836
```

Its largest entry is p₂₂ = 0.366. The tests of the frequencies move the ions' part by up to 0.0002, and the Raman tensors' error by up to 0.0069. That repeat moves its column by up to 0.0024. In quadrature, and rounded up, that is ±0.008. The cutoff and the size of the strains weren't tested.

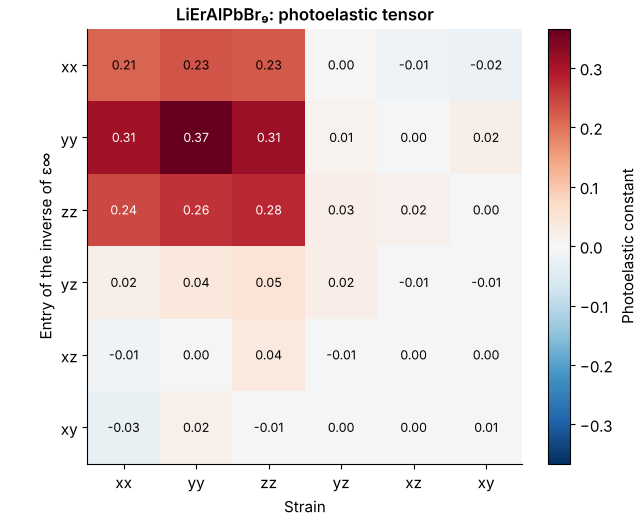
The photoelastic constants of polymorph F1 of LiErAlPbBr9, with the atoms free: the change of each entry of the inverse of ε∞ for each strain.

The same stresses and forces give the elastic constants in GPa, with the atoms free:

```
30.7   8.7   8.7  -2.1  -1.2  -0.7
 8.7  17.8   7.6  -0.7  -0.4   1.5
 8.7   7.6  23.1  -1.1   1.0  -0.4
-2.1  -0.7  -1.1   6.0  -0.3  -0.7
-1.2  -0.4   1.0  -0.3   7.2  -1.2
-0.7   1.5  -0.4  -0.7  -1.2   6.1
```

Their inverse gives the strains for a pressure of 1 GPa as -1.5260, -3.8883, -2.5245, -1.4191, -0.0796, 0.3915%. Through p, ε∞ then changes by 0.23131, 0.28279 and 0.25416 along x, y and z, and over 2n that is 0.06108, 0.07840 and 0.06821 in the index for each GPa.

Sound bends light in proportion to n⁶p²/ρv³. The density ρ is 4623 kg/m³, and the speed v of a compression along each axis, taken as √(C/ρ) with that axis's own constant, is 2579, 1960 and 2238 m/s. With the light's polarisation as rows and the sound's direction as columns, the figures in 10⁻¹⁵ s³/kg are:

```
 26.15   69.86   45.42
 40.86  132.58   65.28
 30.90   83.85   61.16
```

That leaves out the coupling to shear waves along an axis of low symmetry.

The error bars are numerical, and rounded up. They leave out the functional's own error, which is usually the larger, and all effects of temperature.

```
Our DFT code, r²SCAN+rVV10, the stress and forces of a strained cell: 26 atoms (P1 at rest), 4×4×2 k-points, 500 eV, 14 s (median of 12 runs) on one NVIDIA H100 GPU
Our DFT code, r²SCAN, ε∞ of a strained cell: 26 atoms (P1 at rest), 3×3×2 k-points, 500 eV, 38 s (median of 12 runs) on one NVIDIA H100 GPU
Our DFT code, r²SCAN, ε∞ of a strained cell, from a finer mesh: 26 atoms (P1 at rest), 4×4×2 k-points, 500 eV, 64 s (median of 2 runs) on one NVIDIA H100 GPU
```
